# Infrared spectrum and reflectivity: Rb3Sb5Br28, polymorph S1

The nominal charges in Rb3Sb5Br28 are Rb +1, Sb +5 and Br -1.

## The lines

A vibration absorbs infrared light if it moves charge. Its dipole p is the sum over the atoms of the Born charge times the mass-weighted eigenvector over the root of the mass. The modes are from r²SCAN+rVV10 and the Born charges from r²SCAN, both in our DFT code. A line's strength, averaged over directions, is 974.88 |p|² in km/mol of cells, with p in e/√amu. For the strongest, at 213 cm⁻¹ (A), that is 974.88 × 0.33825 = 329.7 km/mol, and the cell holds one formula unit.

| cm⁻¹ | µm | Symmetry | Strength (km/mol per formula unit) | Share of all (%) | Share along x, y, z (%) | Kinetic energy and motion |
| --- | --- | --- | --- | --- | --- | --- |
| 13.7 | 727.6 | A | 0.549 | 0.0 | 4 3 93 | Br 72%, Sb 25% |
| 17.3 | 577.3 | A | 1.88 | 0.1 | 2 0 98 | Br 73%, Sb 22% |
| 22.0 | 453.6 | A | 1.36 | 0.0 | 66 0 34 | Br 79% |
| 24.4 | 409.9 | A | 2.09 | 0.1 | 2 34 64 | Br 79% |
| 25.1 | 399.0 | A | 1.86 | 0.1 | 36 52 12 | Br 66%, Sb 20% |
| 26.6 | 375.9 | A | 1.96 | 0.1 | 27 30 43 | Br 82% |
| 28.2 | 355.2 | A | 2.57 | 0.1 | 58 7 35 | Br 68%, Rb 16%, Sb 15% |
| 28.7 | 348.0 | A | 1.91 | 0.1 | 92 8 0 | Br 78% |
| 31.2 | 320.5 | A | 4.41 | 0.1 | 9 24 68 | Br 86% |
| 31.8 | 314.3 | A | 2.07 | 0.1 | 2 9 89 | Br 71%, Sb 21% |
| 33.2 | 301.6 | A | 0.610 | 0.0 | 9 0 91 | Br 74%, Sb 15% |
| 33.8 | 295.9 | A | 3.70 | 0.1 | 16 42 42 | Br 78%, Sb 17% |
| 35.3 | 283.3 | A | 2.45 | 0.1 | 65 21 13 | Br 79% |
| 37.3 | 267.9 | A | 3.93 | 0.1 | 94 1 5 | Br 80% |
| 37.9 | 263.8 | A | 0.486 | 0.0 | 0 13 87 | Br 83% |
| 38.4 | 260.5 | A | 3.83 | 0.1 | 48 29 22 | Br 85% |
| 39.8 | 250.9 | A | 1.10 | 0.0 | 62 1 37 | Br 78% |
| 40.9 | 244.5 | A | 3.80 | 0.1 | 81 18 1 | Br 82% |
| 41.7 | 240.1 | A | 4.86 | 0.2 | 91 3 6 | Br 83% |
| 42.4 | 235.9 | A | 2.82 | 0.1 | 6 10 84 | Br 82% |
| 43.7 | 228.8 | A | 4.23 | 0.1 | 11 85 4 | Br 80% |
| 45.4 | 220.3 | A | 9.06 | 0.3 | 63 37 0 | Br 87% |
| 46.2 | 216.3 | A | 1.84 | 0.1 | 16 8 77 | Br 84% |
| 46.7 | 214.1 | A | 3.34 | 0.1 | 93 4 2 | Br 81% |
| 47.7 | 209.7 | A | 1.06 | 0.0 | 9 8 83 | Br 74%, Rb 22% |
| 48.0 | 208.4 | A | 2.07 | 0.1 | 79 16 4 | Br 81% |
| 49.8 | 200.8 | A | 18.1 | 0.6 | 55 6 38 | Br 75%, Rb 21% |
| 50.7 | 197.3 | A | 3.35 | 0.1 | 21 55 24 | Br 78% |
| 51.3 | 195.0 | A | 4.19 | 0.1 | 82 14 4 | Br 72%, Rb 23% |
| 51.9 | 192.6 | A | 12.8 | 0.4 | 13 22 65 | Br 52%, Rb 41% |
| 54.4 | 183.9 | A | 14.6 | 0.5 | 59 33 8 | Br 51%, Rb 45% |
| 55.2 | 181.1 | A | 1.47 | 0.0 | 77 23 0 | Br 69%, Rb 21% |
| 55.5 | 180.0 | A | 6.42 | 0.2 | 23 22 55 | Rb 54%, Br 39% |
| 56.2 | 177.9 | A | 21.1 | 0.7 | 29 1 70 | Br 69%, Rb 25% |
| 57.7 | 173.4 | A | 6.59 | 0.2 | 76 23 1 | Br 62%, Rb 31% |
| 58.7 | 170.2 | A | 14.2 | 0.5 | 47 2 51 | Br 59%, Rb 28% |
| 60.4 | 165.6 | A | 8.26 | 0.3 | 0 100 0 | Rb 50%, Br 46% |
| 60.9 | 164.3 | A | 7.50 | 0.2 | 84 0 16 | Br 75%, Rb 18% |
| 62.0 | 161.3 | A | 18.1 | 0.6 | 46 53 1 | Br 67%, Rb 29% |
| 62.8 | 159.3 | A | 29.0 | 0.9 | 69 0 31 | Br 59%, Rb 36% |
| 66.0 | 151.4 | A | 11.7 | 0.4 | 93 5 3 | Br 65%, Rb 29% |
| 69.0 | 144.9 | A | 3.68 | 0.1 | 15 85 0 | Br 68%, Rb 30% |
| 72.6 | 137.7 | A | 0.197 | 0.0 | 3 84 13 | Br 93% |
| 74.5 | 134.2 | A | 2.25 | 0.1 | 65 14 21 | Br 87% |
| 75.0 | 133.3 | A | 4.33 | 0.1 | 2 95 3 | Br 83%, Rb 16% |
| 75.5 | 132.5 | A | 2.75 | 0.1 | 28 50 22 | Br 81%, Rb 18% |
| 76.8 | 130.1 | A | 1.60 | 0.1 | 64 35 1 | Br 97% |
| 78.6 | 127.2 | A | 2.36 | 0.1 | 0 36 63 | Br 91% |
| 79.7 | 125.5 | A | 2.88 | 0.1 | 40 4 56 | Br 97% |
| 81.3 | 123.0 | A | 0.455 | 0.0 | 21 1 78 | Br 89% |
| 82.6 | 121.1 | A | 2.10 | 0.1 | 12 40 48 | Br 91% |
| 84.9 | 117.8 | A | 0.434 | 0.0 | 0 63 37 | Br 90% |
| 85.5 | 117.0 | A | 7.52 | 0.2 | 75 6 19 | Br 85% |
| 87.4 | 114.4 | A | 7.71 | 0.3 | 11 49 40 | Br 94% |
| 89.0 | 112.4 | A | 15.5 | 0.5 | 49 47 5 | Br 86% |
| 90.4 | 110.6 | A | 3.20 | 0.1 | 34 62 4 | Br 88% |
| 92.7 | 107.9 | A | 5.70 | 0.2 | 76 19 6 | Br 90% |
| 95.0 | 105.3 | A | 9.81 | 0.3 | 5 72 23 | Br 94% |
| 96.1 | 104.0 | A | 1.63 | 0.1 | 23 77 0 | Br 92% |
| 100.4 | 99.6 | A | 1.55 | 0.1 | 65 25 10 | Br 97% |
| 100.9 | 99.1 | A | 0.418 | 0.0 | 64 20 16 | Br 97% |
| 101.5 | 98.5 | A | 10.2 | 0.3 | 60 29 11 | Br 83%, Sb 16% |
| 103.1 | 97.0 | A | 5.06 | 0.2 | 32 11 57 | Br 96% |
| 104.4 | 95.8 | A | 2.37 | 0.1 | 51 40 9 | Br 95% |
| 105.0 | 95.3 | A | 8.89 | 0.3 | 57 32 11 | Br 90% |
| 107.1 | 93.4 | A | 22.5 | 0.7 | 69 11 20 | Br 80%, Sb 20% |
| 107.6 | 92.9 | A | 7.56 | 0.2 | 36 50 14 | Br 90% |
| 108.3 | 92.4 | A | 2.49 | 0.1 | 9 32 59 | Br 95% |
| 109.6 | 91.2 | A | 1.79 | 0.1 | 0 91 9 | Br 86% |
| 110.5 | 90.5 | A | 1.96 | 0.1 | 35 34 31 | Br 91% |
| 112.5 | 88.9 | A | 19.1 | 0.6 | 7 76 17 | Br 86% |
| 114.6 | 87.3 | A | 37.0 | 1.2 | 15 13 72 | Br 84% |
| 115.8 | 86.4 | A | 1.19 | 0.0 | 18 9 73 | Br 80%, Sb 18% |
| 117.9 | 84.8 | A | 86.1 | 2.8 | 42 50 8 | Br 82%, Sb 17% |
| 119.4 | 83.7 | A | 7.86 | 0.3 | 80 7 13 | Br 81%, Sb 18% |
| 120.1 | 83.2 | A | 14.9 | 0.5 | 1 64 34 | Br 84% |
| 120.8 | 82.8 | A | 44.1 | 1.4 | 18 5 77 | Br 81%, Sb 18% |
| 123.0 | 81.3 | A | 97.3 | 3.2 | 91 5 4 | Br 81%, Sb 19% |
| 126.0 | 79.4 | A | 32.6 | 1.1 | 16 7 77 | Br 88% |
| 160.8 | 62.2 | A | 14.3 | 0.5 | 1 71 27 | Br 98% |
| 162.2 | 61.6 | A | 11.0 | 0.4 | 45 3 52 | Br 99% |
| 166.7 | 60.0 | A | 21.8 | 0.7 | 29 36 35 | Br 99% |
| 167.0 | 59.9 | A | 6.88 | 0.2 | 23 77 0 | Br 99% |
| 168.2 | 59.5 | A | 3.27 | 0.1 | 15 5 80 | Br 99% |
| 170.6 | 58.6 | A | 9.06 | 0.3 | 7 23 70 | Br 99% |
| 178.0 | 56.2 | A | 9.79 | 0.3 | 18 73 9 | Br 99% |
| 179.7 | 55.6 | A | 2.39 | 0.1 | 0 75 25 | Br 100% |
| 185.0 | 54.1 | A | 0.561 | 0.0 | 2 96 2 | Br 99% |
| 211.8 | 47.2 | A | 138 | 4.5 | 0 72 28 | Br 54%, Sb 45% |
| 213.4 | 46.8 | A | 330 | 10.7 | 58 1 41 | Br 56%, Sb 44% |
| 215.2 | 46.5 | A | 263 | 8.5 | 18 5 77 | Br 53%, Sb 47% |
| 217.9 | 45.9 | A | 214 | 6.9 | 9 80 11 | Br 54%, Sb 46% |
| 220.1 | 45.4 | A | 246 | 8.0 | 11 86 3 | Br 50%, Sb 50% |
| 221.7 | 45.1 | A | 144 | 4.7 | 46 10 44 | Br 56%, Sb 44% |
| 224.7 | 44.5 | A | 149 | 4.8 | 29 1 71 | Sb 52%, Br 48% |
| 224.7 | 44.5 | A | 162 | 5.3 | 89 9 2 | Sb 51%, Br 48% |
| 227.1 | 44.0 | A | 82.3 | 2.7 | 47 27 26 | Sb 54%, Br 46% |
| 230.2 | 43.4 | A | 93.9 | 3.0 | 46 50 3 | Sb 50%, Br 50% |
| 233.9 | 42.8 | A | 142 | 4.6 | 0 39 61 | Sb 53%, Br 47% |
| 235.7 | 42.4 | A | 84.8 | 2.7 | 55 17 28 | Br 57%, Sb 43% |
| 238.2 | 42.0 | A | 104 | 3.4 | 0 61 39 | Sb 51%, Br 49% |
| 240.9 | 41.5 | A | 6.43 | 0.2 | 7 9 85 | Sb 50%, Br 49% |
| 244.2 | 41.0 | A | 0.0566 | 0.0 | 9 63 28 | Br 59%, Sb 41% |
| 262.1 | 38.2 | A | 44.2 | 1.4 | 95 0 5 | Br 94%; stretches Br–Br |
| 265.6 | 37.7 | A | 76.4 | 2.5 | 43 10 47 | Br 94%; stretches Br–Br |

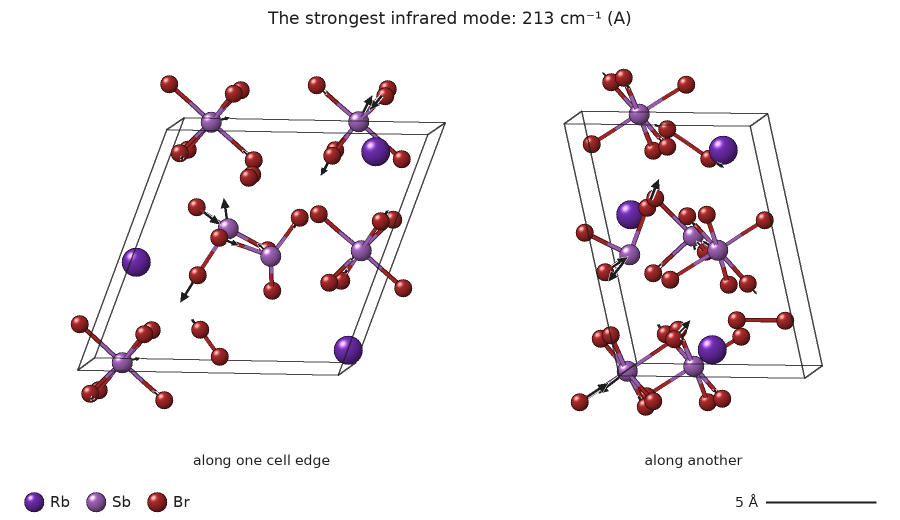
The strongest infrared mode of polymorph S1 of Rb3Sb5Br28, at 213 cm⁻¹ (A). Its kinetic energy and motion: Br 56%, Sb 44%. The arrows give the atoms' displacements, much enlarged and seen along two edges of the cell. Those under 15% of the largest are left out.

## The spectrum

A line's oscillator tensor is S(αβ) = 4π(e²/4πε₀) p(α) p(β)/V, with e²/4πε₀ = 14.400 eV Å and V = 1239.52 Å³, times 521.47² to put it in cm⁻². With ε∞, from the permittivity's run, in the last row:

| cm⁻¹ | S xx | yy | zz | yz | xz | xy |
| --- | --- | --- | --- | --- | --- | --- |
| 13.7 | 1 | 1 | 21 | -4 | 4 | -1 |
| 17.3 | 2 | 0 | 75 | 1 | -12 | 0 |
| 22.0 | 36 | 0 | 19 | 1 | -26 | -1 |
| 24.4 | 2 | 29 | 54 | 39 | -11 | -8 |
| 25.1 | 27 | 40 | 9 | -19 | 16 | -33 |
| 26.6 | 21 | 24 | 34 | -29 | 27 | -23 |
| 28.2 | 61 | 7 | 37 | -16 | -47 | 21 |
| 28.7 | 71 | 6 | 0 | -1 | -3 | 21 |
| 31.2 | 15 | 42 | 122 | -72 | -43 | 26 |
| 31.8 | 2 | 7 | 75 | -23 | -13 | 4 |
| 33.2 | 2 | 0 | 23 | 0 | 7 | 0 |
| 33.8 | 24 | 64 | 63 | 63 | -39 | -39 |
| 35.3 | 65 | 21 | 13 | -17 | -29 | 37 |
| 37.3 | 151 | 2 | 7 | -4 | -33 | 16 |
| 37.9 | 0 | 3 | 17 | -7 | 0 | 0 |
| 38.4 | 75 | 46 | 35 | -40 | -51 | 59 |
| 39.8 | 28 | 0 | 16 | 3 | -21 | -3 |
| 40.9 | 125 | 28 | 2 | 7 | -14 | -59 |
| 41.7 | 181 | 5 | 11 | -8 | 46 | -31 |
| 42.4 | 7 | 11 | 97 | -33 | -26 | 9 |
| 43.7 | 18 | 147 | 7 | -33 | 12 | -52 |
| 45.4 | 232 | 136 | 0 | 5 | -7 | -178 |
| 46.2 | 12 | 6 | 57 | -18 | -26 | 8 |
| 46.7 | 127 | 6 | 3 | 4 | -20 | -27 |
| 47.7 | 4 | 3 | 36 | -11 | -12 | 4 |
| 48.0 | 67 | 14 | 4 | -7 | 16 | -30 |
| 49.8 | 409 | 48 | 281 | -116 | 339 | -140 |
| 50.7 | 29 | 76 | 32 | -49 | 30 | -47 |
| 51.3 | 139 | 24 | 8 | 13 | -33 | -57 |
| 51.9 | 67 | 116 | 337 | 198 | 150 | 88 |
| 54.4 | 353 | 194 | 46 | 94 | -127 | -262 |
| 55.2 | 46 | 14 | 0 | -1 | 2 | -25 |
| 55.5 | 60 | 57 | 144 | 91 | 93 | 59 |
| 56.2 | 251 | 5 | 602 | -55 | -389 | 36 |
| 57.7 | 204 | 63 | 2 | 10 | 19 | 113 |
| 58.7 | 270 | 12 | 297 | -61 | 283 | -58 |
| 60.4 | 1 | 336 | 0 | 3 | 0 | 16 |
| 60.9 | 255 | 0 | 49 | -5 | -112 | 10 |
| 62.0 | 335 | 391 | 9 | 59 | 55 | 362 |
| 62.8 | 812 | 0 | 370 | -7 | -548 | 11 |
| 66.0 | 443 | 22 | 13 | -17 | 76 | -99 |
| 69.0 | 22 | 128 | 0 | 4 | -2 | -53 |
| 72.6 | 0 | 7 | 1 | -3 | 0 | 1 |
| 74.5 | 59 | 13 | 19 | 16 | -33 | -28 |
| 75.0 | 4 | 168 | 5 | -28 | -4 | 25 |
| 75.5 | 31 | 56 | 25 | -37 | 28 | -42 |
| 76.8 | 42 | 23 | 1 | 5 | 6 | 31 |
| 78.6 | 0 | 35 | 61 | -46 | 4 | -3 |
| 79.7 | 47 | 5 | 66 | -18 | -55 | 15 |
| 81.3 | 4 | 0 | 14 | -1 | -8 | 1 |
| 82.6 | 10 | 34 | 41 | 38 | -20 | -19 |
| 84.9 | 0 | 11 | 7 | 9 | 0 | -1 |
| 85.5 | 231 | 17 | 58 | 32 | -116 | -63 |
| 87.4 | 34 | 154 | 127 | -139 | 66 | -72 |
| 89.0 | 308 | 294 | 29 | -92 | -95 | 301 |
| 90.4 | 44 | 80 | 6 | 21 | -16 | -60 |
| 92.7 | 176 | 43 | 13 | 23 | 47 | 87 |
| 95.0 | 22 | 288 | 90 | -161 | 44 | -79 |
| 96.1 | 15 | 51 | 0 | 3 | -2 | -28 |
| 100.4 | 41 | 16 | 7 | -10 | 16 | -25 |
| 100.9 | 11 | 3 | 3 | 3 | 5 | 6 |
| 101.5 | 249 | 121 | 44 | 73 | 105 | 174 |
| 103.1 | 66 | 23 | 117 | -52 | -88 | 39 |
| 104.4 | 49 | 39 | 9 | 19 | -21 | -43 |
| 105.0 | 207 | 116 | 39 | 67 | 90 | 155 |
| 107.1 | 631 | 103 | 182 | -137 | -338 | 255 |
| 107.6 | 112 | 153 | 43 | -81 | -69 | 131 |
| 108.3 | 9 | 32 | 60 | -44 | -24 | 17 |
| 109.6 | 0 | 66 | 7 | 21 | 0 | -1 |
| 110.5 | 28 | 27 | 25 | 26 | 26 | 28 |
| 112.5 | 54 | 590 | 133 | -280 | -85 | 179 |
| 114.6 | 226 | 196 | 1087 | -461 | -495 | 210 |
| 115.8 | 9 | 4 | 35 | 12 | 18 | 6 |
| 117.9 | 1484 | 1759 | 264 | -682 | 626 | -1616 |
| 119.4 | 255 | 22 | 43 | 31 | -104 | -75 |
| 120.1 | 8 | 392 | 208 | 285 | -40 | -55 |
| 120.8 | 326 | 92 | 1378 | 357 | -670 | -174 |
| 123.0 | 3614 | 193 | 155 | 173 | 749 | 834 |
| 126.0 | 210 | 98 | 1021 | 316 | 463 | 143 |
| 160.8 | 6 | 417 | 160 | -258 | 32 | -51 |
| 162.2 | 202 | 13 | 231 | 55 | 216 | 51 |
| 166.7 | 257 | 317 | 312 | -314 | 283 | -286 |
| 167.0 | 66 | 214 | 0 | -2 | 1 | -119 |
| 168.2 | 19 | 7 | 107 | -28 | 46 | -12 |
| 170.6 | 24 | 86 | 258 | -149 | 80 | -46 |
| 178.0 | 71 | 291 | 37 | -104 | -51 | 143 |
| 179.7 | 0 | 73 | 24 | -42 | -3 | 5 |
| 185.0 | 0 | 22 | 1 | 3 | 0 | 3 |
| 211.8 | 1 | 4008 | 1593 | -2526 | -34 | 53 |
| 213.4 | 7810 | 77 | 5540 | 655 | -6578 | -778 |
| 215.2 | 1933 | 499 | 8278 | 2033 | -4000 | -982 |
| 217.9 | 746 | 6982 | 983 | 2619 | 856 | 2282 |
| 220.1 | 1059 | 8641 | 306 | -1627 | 570 | -3025 |
| 221.7 | 2704 | 587 | 2567 | 1228 | 2634 | 1260 |
| 224.7 | 1740 | 49 | 4281 | 460 | 2729 | 293 |
| 224.7 | 5845 | 622 | 130 | 285 | 873 | 1906 |
| 227.1 | 1569 | 895 | 886 | 891 | -1179 | -1185 |
| 230.2 | 1776 | 1924 | 124 | -488 | 469 | -1848 |
| 233.9 | 15 | 2237 | 3517 | -2805 | -231 | 185 |
| 235.7 | 1910 | 573 | 968 | 745 | 1360 | 1046 |
| 238.2 | 2 | 2585 | 1637 | -2057 | -51 | 64 |
| 240.9 | 17 | 23 | 222 | -72 | 61 | -20 |
| 244.2 | 0 | 1 | 1 | 1 | 0 | -1 |
| 262.1 | 1702 | 0 | 97 | -2 | -407 | 10 |
| 265.6 | 1347 | 308 | 1457 | -670 | 1401 | -644 |
| ε∞ | 4.489 | 4.206 | 4.308 | -0.344 | 0.097 | -0.103 |

Each line is a damped oscillator, which adds S/(ω₀² − ω² − iγω) to ε∞. A harmonic calculation gives no γ, so for drawing and tabulating the curves it is set to 3 cm⁻¹ plus 2% of ω₀, which is a setting and not a result. The peaks' heights rest on that, and their areas don't. With the complex index N = √ε, the reflectivity at normal incidence is |(N − 1)/(N + 1)|² and the absorption coefficient is 4πω Im N, with ω in cm⁻¹. Where a line is strong enough for its longitudinal frequency to lie well above it compared with the damping, the real part of the permittivity along its polarisation is negative over much of the range between the two, so light of that polarisation is strongly reflected there (a reststrahlen band), with a peak reflectivity that depends on the assumed damping. The permittivity has off-diagonal entries, which mix the polarisations, so these curves from its diagonal are approximate.

| cm⁻¹ | ε xx (real, imaginary) | ε yy (real, imaginary) | ε zz (real, imaginary) | Reflectivity along x, y, z (%) | Mean absorption (cm⁻¹) |
| --- | --- | --- | --- | --- | --- |
| 4 | 7.91, 0.02 | 6.30, 0.01 | 7.23, 0.04 | 22.6 18.5 21.0 | 0.218 |
| 8 | 7.98, 0.05 | 6.33, 0.02 | 7.37, 0.10 | 22.8 18.6 21.3 | 1.09 |
| 12 | 8.11, 0.09 | 6.40, 0.05 | 7.71, 0.41 | 23.1 18.8 22.2 | 5.02 |
| 16 | 8.32, 0.17 | 6.50, 0.08 | 7.68, 1.11 | 23.5 19.1 22.4 | 16.4 |
| 20 | 8.70, 0.42 | 6.73, 0.18 | 6.95, 0.72 | 24.4 19.7 20.4 | 20.3 |
| 24 | 8.75, 0.88 | 6.95, 0.87 | 7.31, 1.25 | 24.6 20.5 21.6 | 54.4 |
| 28 | 8.58, 1.76 | 6.36, 0.69 | 7.10, 1.34 | 24.7 18.9 21.2 | 80.6 |
| 32 | 8.52, 1.09 | 6.47, 0.90 | 6.37, 2.26 | 24.2 19.3 20.5 | 108 |
| 36 | 9.16, 2.09 | 6.28, 0.77 | 6.12, 1.05 | 26.1 18.7 18.4 | 107 |
| 40 | 8.66, 2.84 | 6.61, 0.89 | 6.63, 1.03 | 25.8 19.6 19.8 | 142 |
| 44 | 8.31, 2.79 | 6.47, 1.79 | 6.86, 1.17 | 25.1 20.1 20.4 | 193 |
| 48 | 8.04, 3.56 | 6.13, 1.24 | 7.68, 2.05 | 25.6 18.6 23.1 | 247 |
| 52 | 6.94, 3.82 | 6.05, 1.86 | 6.35, 3.46 | 24.1 19.1 22.5 | 379 |
| 56 | 6.53, 4.61 | 5.57, 1.75 | 5.30, 4.48 | 25.1 17.7 23.2 | 499 |
| 60 | 6.03, 4.83 | 5.72, 2.59 | 3.66, 2.54 | 24.9 19.5 15.0 | 523 |
| 64 | 2.56, 4.65 | 3.97, 1.44 | 3.22, 1.65 | 22.8 12.7 11.0 | 529 |
| 68 | 2.49, 1.89 | 4.75, 0.86 | 4.00, 0.53 | 10.4 14.2 11.3 | 255 |
| 72 | 3.88, 0.83 | 5.04, 0.67 | 4.65, 0.36 | 11.3 15.0 13.5 | 133 |
| 76 | 4.54, 0.79 | 4.90, 0.95 | 4.99, 0.46 | 13.5 14.8 14.7 | 160 |
| 80 | 5.06, 0.65 | 5.13, 0.52 | 5.06, 0.60 | 15.0 15.2 15.0 | 132 |
| 84 | 5.67, 0.92 | 5.59, 0.62 | 5.22, 0.54 | 17.1 16.6 15.5 | 155 |
| 88 | 5.54, 1.36 | 5.62, 1.33 | 5.16, 0.63 | 17.2 17.3 15.3 | 259 |
| 92 | 5.30, 1.11 | 5.18, 1.02 | 5.36, 0.40 | 16.2 15.7 15.8 | 211 |
| 96 | 5.67, 0.75 | 5.05, 1.04 | 5.55, 0.44 | 16.9 15.3 16.4 | 193 |
| 100 | 6.39, 1.12 | 5.45, 0.75 | 5.94, 0.50 | 19.2 16.3 17.6 | 202 |
| 104 | 6.44, 1.74 | 5.73, 1.01 | 6.12, 0.83 | 19.9 17.3 18.3 | 313 |
| 108 | 5.69, 2.07 | 5.79, 1.38 | 6.22, 1.15 | 18.6 17.9 18.8 | 426 |
| 112 | 6.51, 1.60 | 5.94, 2.05 | 6.75, 1.77 | 19.9 19.1 20.7 | 499 |
| 116 | 7.44, 3.12 | 5.66, 2.89 | 5.64, 2.68 | 23.9 20.0 19.5 | 825 |
| 120 | 5.99, 5.01 | 3.09, 2.92 | 5.13, 3.41 | 25.3 15.6 20.2 | 1224 |
| 124 | 1.66, 5.79 | 3.03, 1.21 | 3.72, 2.45 | 28.3 9.2 14.9 | 1259 |
| 128 | 1.42, 1.79 | 3.51, 0.53 | 2.99, 1.47 | 9.4 9.5 9.8 | 651 |
| 132 | 2.59, 0.72 | 3.95, 0.28 | 3.60, 0.53 | 6.3 11.0 9.9 | 238 |
| 136 | 3.29, 0.40 | 4.26, 0.19 | 4.09, 0.29 | 8.6 12.1 11.5 | 131 |
| 140 | 3.75, 0.27 | 4.49, 0.15 | 4.41, 0.21 | 10.2 12.9 12.6 | 91.2 |
| 144 | 4.08, 0.21 | 4.68, 0.14 | 4.66, 0.17 | 11.5 13.5 13.5 | 74.6 |
| 148 | 4.35, 0.18 | 4.86, 0.14 | 4.87, 0.16 | 12.4 14.1 14.2 | 69.4 |
| 152 | 4.58, 0.17 | 5.05, 0.17 | 5.08, 0.18 | 13.2 14.8 14.9 | 74.8 |
| 156 | 4.81, 0.20 | 5.27, 0.27 | 5.31, 0.25 | 14.0 15.5 15.6 | 103 |
| 160 | 5.03, 0.32 | 5.37, 0.60 | 5.49, 0.50 | 14.7 16.0 16.2 | 207 |
| 164 | 5.04, 0.46 | 5.25, 0.63 | 5.37, 0.62 | 14.8 15.6 16.0 | 256 |
| 168 | 4.94, 0.48 | 5.05, 0.70 | 5.27, 0.70 | 14.5 15.0 15.7 | 292 |
| 172 | 5.08, 0.28 | 5.13, 0.43 | 5.19, 0.50 | 14.9 15.1 15.3 | 191 |
| 176 | 5.30, 0.25 | 5.38, 0.45 | 5.43, 0.32 | 15.6 15.9 16.0 | 160 |
| 180 | 5.47, 0.24 | 5.37, 0.46 | 5.66, 0.29 | 16.1 15.9 16.7 | 159 |
| 184 | 5.71, 0.23 | 5.59, 0.32 | 5.93, 0.28 | 16.8 16.5 17.5 | 135 |
| 188 | 5.99, 0.27 | 5.89, 0.31 | 6.25, 0.32 | 17.6 17.4 18.4 | 144 |
| 192 | 6.31, 0.34 | 6.24, 0.36 | 6.63, 0.40 | 18.6 18.4 19.5 | 175 |
| 196 | 6.73, 0.46 | 6.68, 0.48 | 7.12, 0.55 | 19.7 19.6 20.8 | 233 |
| 200 | 7.29, 0.67 | 7.26, 0.70 | 7.80, 0.83 | 21.2 21.2 22.5 | 338 |
| 204 | 8.11, 1.13 | 8.11, 1.18 | 8.82, 1.45 | 23.4 23.4 25.0 | 554 |
| 208 | 9.32, 2.37 | 9.28, 2.49 | 10.31, 3.14 | 26.6 26.6 28.9 | 1110 |
| 212 | 9.45, 6.04 | 9.06, 5.21 | 10.24, 7.94 | 31.0 29.4 34.4 | 2610 |
| 216 | 5.33, 6.59 | 8.42, 7.68 | 3.70, 9.44 | 28.7 32.6 35.8 | 3862 |
| 220 | 5.26, 6.14 | 2.80, 10.01 | 2.52, 6.21 | 27.5 37.9 28.4 | 4225 |
| 224 | 3.19, 7.65 | 0.24, 5.49 | 1.78, 5.87 | 31.9 31.4 28.4 | 4404 |
| 228 | 0.24, 5.38 | 1.21, 3.88 | 0.95, 3.99 | 31.1 21.8 23.2 | 3869 |
| 232 | 0.32, 3.21 | 1.37, 3.63 | 1.81, 3.58 | 22.7 20.2 19.0 | 3278 |
| 236 | 0.66, 2.30 | 0.85, 3.32 | 0.75, 3.51 | 15.7 20.4 21.8 | 3219 |
| 240 | 1.05, 1.20 | 0.21, 2.23 | 0.34, 2.12 | 6.1 18.8 17.1 | 2496 |
| 244 | 1.74, 0.70 | 0.73, 1.04 | 0.90, 1.04 | 3.3 6.3 5.4 | 1294 |
| 248 | 2.29, 0.50 | 1.36, 0.59 | 1.55, 0.61 | 4.7 2.0 2.5 | 679 |
| 252 | 2.74, 0.46 | 1.82, 0.39 | 2.03, 0.44 | 6.4 2.6 3.6 | 461 |
| 256 | 3.14, 0.57 | 2.15, 0.30 | 2.42, 0.39 | 8.2 3.8 5.0 | 414 |
| 260 | 3.36, 1.02 | 2.41, 0.26 | 2.74, 0.48 | 9.8 4.8 6.4 | 550 |
| 264 | 2.82, 1.32 | 2.59, 0.29 | 2.80, 0.78 | 8.8 5.6 7.2 | 777 |
| 268 | 2.42, 0.82 | 2.64, 0.24 | 2.45, 0.64 | 6.0 5.7 5.6 | 603 |
| 272 | 2.62, 0.39 | 2.76, 0.15 | 2.57, 0.31 | 5.8 6.2 5.6 | 301 |
| 276 | 2.85, 0.23 | 2.89, 0.11 | 2.76, 0.19 | 6.6 6.7 6.2 | 183 |
| 280 | 3.02, 0.16 | 2.99, 0.09 | 2.91, 0.14 | 7.3 7.2 6.8 | 131 |
| 284 | 3.16, 0.12 | 3.08, 0.08 | 3.03, 0.11 | 7.8 7.5 7.3 | 102 |
| 288 | 3.27, 0.10 | 3.16, 0.07 | 3.13, 0.09 | 8.3 7.8 7.7 | 83.9 |
| 292 | 3.35, 0.08 | 3.23, 0.06 | 3.21, 0.07 | 8.6 8.1 8.1 | 71.1 |
| 296 | 3.43, 0.07 | 3.28, 0.05 | 3.28, 0.06 | 8.9 8.3 8.3 | 61.6 |
| 300 | 3.50, 0.06 | 3.34, 0.05 | 3.34, 0.05 | 9.2 8.6 8.6 | 54.2 |
| 304 | 3.55, 0.05 | 3.38, 0.04 | 3.40, 0.05 | 9.4 8.7 8.8 | 48.3 |
| 308 | 3.61, 0.05 | 3.43, 0.04 | 3.45, 0.04 | 9.6 8.9 9.0 | 43.4 |

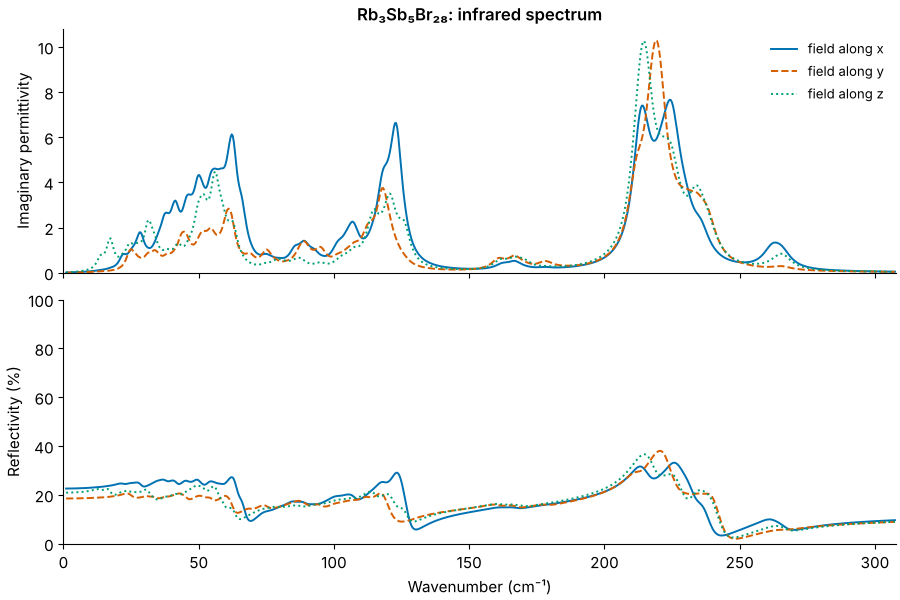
The imaginary permittivity (top) and the reflectivity at normal incidence (bottom) of polymorph S1 of Rb3Sb5Br28, for light polarised along each Cartesian axis. Each line has an assumed width of 3 cm⁻¹ plus 2% of its frequency.

Without damping, the widest bands of negative permittivity are 236–239 cm⁻¹ along x; 238–243 cm⁻¹ along y; 215–217 cm⁻¹ along z. The widest bands were found on a grid that stops at some weak modes' narrow breaks and steps over others; with no break under 0.5 cm⁻¹ ending one, the widest is 123–128 cm⁻¹ along x and 238–243 cm⁻¹ along z; only bands with an end that moves by over 3% are named, and only for this ordering.

## Error bars

The whole strength is 3084 ± 33 km/mol per formula unit. Worked out again, it changes by 32.8 with the Born charges raised by the program's estimate of their error.

The error bars are numerical, and rounded up. They leave out the functional's own error, which is usually the larger, and all effects of temperature.

## Limits

Widths are assumed. Overtones, combinations, free carriers and the shifts that a powder's grains cause are left out.
